# Photoelasticity: Ti2Sn3S7O28, polymorph F1

The nominal charges in Ti2Sn3S7O28 are Ti +4, Sn +2, S +6 and O -2.

## Ordering F1-1 (P1)

It stands for 59% of the polymorph at 300 K. Its modes are its own, so what follows isn't averaged with other orderings.

The modes are from r²SCAN+rVV10, and the response to a field from r²SCAN, in our DFT code.

A strain changes the refractive indices. The photoelastic tensor p is the slope of the inverse of ε∞ against the strain.

The relaxed cell was strained in each of the six ways, in both senses, with the atoms held at their fractional places. The stress in GPa, positive in tension, and the forces in eV/Å are from r²SCAN+rVV10 on a mesh of 6×3×3 k-points. ε∞ is from r²SCAN on a mesh of 4×2×2. Shears are engineering strains, and tensors are listed as xx, yy, zz, yz, xz and xy. Our DFT code returned:

```
strain xx +1%
stress 2.8947 0.9176 0.7650 -0.0371 -0.0009 -0.2004
ε∞ 3.188613 3.057287 3.137858 -0.000930 -0.035400 0.004844
O1 -0.62500 0.14790 -0.09861
O2 -0.09914 -0.04435 0.09122
O3 -0.06241 -0.04567 0.01552
O4 0.41759 0.02008 -0.16051
O5 0.08650 -0.09871 -0.03802
O6 0.16065 0.12379 0.11661
O7 -0.00412 0.08878 0.01158
O8 0.05608 0.04564 0.02332
O9 0.15564 -0.00810 0.16026
O10 0.11513 0.02126 -0.01251
O11 -0.46817 -0.03759 -0.15909
O12 0.13583 -0.07216 -0.01857
O13 -0.19491 0.05577 -0.13276
O14 -0.14517 0.07994 -0.11388
O15 0.06997 0.01916 -0.02630
O16 0.22365 0.13207 0.06239
O17 0.13555 -0.00724 -0.04414
O18 -0.04842 -0.05232 -0.04419
O19 -0.01689 0.06574 -0.03524
O20 -0.63570 0.09009 0.09931
O21 -0.45626 0.01573 -0.07732
O22 0.14489 -0.07354 -0.12546
O23 0.01466 -0.00616 -0.02260
O24 -0.03679 0.04942 0.00482
O25 0.10952 0.01280 0.12889
O26 0.13272 -0.00871 -0.05876
O27 0.42722 -0.30734 -0.08628
O28 -0.17845 0.00681 0.21615
S1 -0.10555 -0.20283 0.29845
S2 0.29889 -0.32492 0.01592
S3 -0.03095 -0.18283 0.04639
S4 0.28721 -0.02479 -0.31171
S5 0.17761 -0.12495 0.22028
S6 0.15620 0.17657 0.29188
S7 -0.24487 0.29590 -0.13409
Ti1 -0.04411 0.04236 -0.12618
Ti2 -0.00949 0.02516 -0.07070
Sn1 0.00979 0.07475 0.01711
Sn2 0.05832 -0.04393 0.07736
Sn3 0.03277 0.07636 -0.00058

strain xx -1%
stress -3.0935 -1.0003 -0.8295 0.0410 0.0009 0.2219
ε∞ 3.149061 3.069628 3.146928 0.000074 -0.037255 0.004271
O1 0.67830 -0.16693 0.11060
O2 0.09875 0.04657 -0.09447
O3 0.06364 0.04693 -0.01654
O4 -0.45505 -0.02402 0.17901
O5 -0.08691 0.10080 0.03879
O6 -0.16351 -0.12810 -0.12326
O7 0.01426 -0.09108 -0.01762
O8 -0.05718 -0.04456 -0.02188
O9 -0.15631 0.00767 -0.16528
O10 -0.11776 -0.02248 0.01339
O11 0.51130 0.04231 0.17788
O12 -0.13757 0.07537 0.01902
O13 0.20391 -0.05813 0.14561
O14 0.14792 -0.08331 0.12069
O15 -0.07278 -0.01865 0.02873
O16 -0.23697 -0.14255 -0.07024
O17 -0.14004 0.00858 0.04689
O18 0.04822 0.05534 0.04414
O19 0.01869 -0.06783 0.03609
O20 0.70027 -0.09971 -0.11469
O21 0.50771 -0.01700 0.09032
O22 -0.14847 0.07532 0.13567
O23 -0.01403 0.00628 0.02301
O24 0.03842 -0.05091 -0.00546
O25 -0.11052 -0.01186 -0.13163
O26 -0.14032 0.00903 0.06542
O27 -0.44990 0.33011 0.09258
O28 0.18272 -0.00847 -0.22345
S1 0.12963 0.21885 -0.32122
S2 -0.34088 0.34969 -0.02407
S3 0.03735 0.19938 -0.05068
S4 -0.34270 0.03076 0.33337
S5 -0.22340 0.13208 -0.23985
S6 -0.18628 -0.19402 -0.32102
S7 0.26238 -0.31548 0.13543
Ti1 0.04367 -0.04801 0.12879
Ti2 0.01149 -0.02664 0.07114
Sn1 -0.01704 -0.08013 -0.01295
Sn2 -0.06431 0.04598 -0.08405
Sn3 -0.03671 -0.08120 0.00178

strain yy +1%
stress 0.9199 2.9548 0.7497 0.1176 -0.0424 0.0365
ε∞ 3.167295 3.081250 3.142577 -0.001596 -0.038566 0.005312
O1 -0.07898 0.05195 -0.03540
O2 -0.03083 -0.03676 -0.00597
O3 -0.16102 -0.83731 -0.02892
O4 -0.02322 -0.07788 -0.01042
O5 0.14573 -0.46797 -0.20560
O6 0.13633 0.28993 0.13493
O7 0.07143 0.26379 -0.06936
O8 0.12711 0.78147 -0.00569
O9 -0.05167 0.01160 0.00545
O10 0.12506 0.36594 -0.15193
O11 0.02090 0.05655 -0.01184
O12 0.21017 -0.63145 -0.18342
O13 -0.05343 0.02957 -0.08282
O14 -0.00075 0.09925 -0.07054
O15 0.00389 -0.35901 0.18053
O16 0.12744 0.20370 0.06057
O17 0.01373 0.09984 0.04402
O18 -0.02071 -0.02485 -0.00480
O19 -0.05270 -0.00578 0.00894
O20 -0.01617 0.04479 0.00576
O21 0.00689 -0.08153 0.07138
O22 0.00827 -0.09339 -0.07944
O23 -0.03440 0.00151 0.03473
O24 -0.01824 -0.30867 -0.19863
O25 0.02401 -0.00921 0.02229
O26 0.01997 0.01085 0.01565
O27 0.24615 -0.22105 -0.02305
O28 0.00366 -0.01456 -0.00125
S1 0.19689 0.46876 0.05303
S2 -0.04707 0.04373 -0.25290
S3 -0.19311 0.09332 0.22749
S4 -0.10869 0.07525 0.36718
S5 -0.25479 0.33987 0.21075
S6 -0.17201 -0.41815 0.05055
S7 -0.25079 0.22431 0.01269
Ti1 -0.00639 -0.11818 -0.04789
Ti2 -0.00717 0.01151 0.02271
Sn1 0.04498 -0.01214 -0.05478
Sn2 0.02414 0.02651 0.04905
Sn3 0.02541 0.12384 -0.05302

strain yy -1%
stress -0.9979 -3.1670 -0.8146 -0.1308 0.0482 -0.0485
ε∞ 3.169796 3.046013 3.142215 0.000673 -0.034145 0.003837
O1 0.07634 -0.04908 0.03677
O2 0.02943 0.03797 0.00515
O3 0.18183 0.91782 0.03179
O4 0.02871 0.08834 0.01177
O5 -0.15796 0.49740 0.22490
O6 -0.14817 -0.30682 -0.14392
O7 -0.08008 -0.28630 0.07923
O8 -0.14489 -0.85827 0.01078
O9 0.05393 -0.01191 -0.00595
O10 -0.13636 -0.39222 0.16518
O11 -0.02691 -0.06600 0.01288
O12 -0.22818 0.67902 0.20115
O13 0.05016 -0.02438 0.08625
O14 0.00365 -0.10718 0.07639
O15 -0.00363 0.39020 -0.19888
O16 -0.13853 -0.21294 -0.06756
O17 -0.01507 -0.10725 -0.05095
O18 0.02254 0.03183 0.00840
O19 0.05764 0.00325 -0.00678
O20 0.01676 -0.04619 -0.00626
O21 -0.00988 0.08663 -0.07445
O22 -0.01013 0.09792 0.08745
O23 0.03502 -0.00212 -0.03535
O24 0.02316 0.33187 0.21649
O25 -0.02292 0.01298 -0.01902
O26 -0.02155 -0.01087 -0.01857
O27 -0.25812 0.22612 0.02529
O28 -0.00192 0.01359 0.00048
S1 -0.22153 -0.53671 -0.06026
S2 0.05905 -0.05692 0.28127
S3 0.21749 -0.11126 -0.24261
S4 0.11955 -0.08329 -0.40003
S5 0.28163 -0.36484 -0.23737
S6 0.19273 0.48277 -0.06048
S7 0.26041 -0.22689 -0.01344
Ti1 0.00462 0.12242 0.04640
Ti2 0.00715 -0.01092 -0.02126
Sn1 -0.04598 0.01172 0.05609
Sn2 -0.02384 -0.03034 -0.05410
Sn3 -0.02617 -0.12917 0.05315

strain zz +1%
stress 0.7619 0.7482 3.2835 0.0053 -0.0989 0.0058
ε∞ 3.167862 3.057887 3.162932 -0.001213 -0.037424 0.002500
O1 -0.01117 -0.02024 -0.03245
O2 -0.17248 -0.09439 0.36119
O3 -0.00453 -0.00557 -0.01959
O4 0.08553 0.00249 -0.12582
O5 0.07361 -0.13383 -0.13667
O6 0.03138 0.07251 0.11764
O7 -0.00352 0.05693 -0.06498
O8 -0.00825 0.01476 -0.01603
O9 0.20436 -0.02797 0.38958
O10 0.06531 0.14261 -0.08766
O11 -0.07630 0.01045 -0.10703
O12 0.00891 -0.05256 -0.08511
O13 -0.07254 0.03797 -0.19138
O14 -0.06683 0.05309 -0.13589
O15 -0.00210 -0.16961 0.16110
O16 -0.00814 -0.01266 0.07957
O17 0.16303 -0.03947 -0.33456
O18 0.03275 0.13033 0.54310
O19 -0.00769 -0.14747 0.54187
O20 -0.05317 0.04615 -0.00980
O21 -0.00793 -0.04627 -0.01186
O22 0.07068 -0.05720 -0.15787
O23 0.01107 0.07451 0.67237
O24 -0.02291 -0.10317 -0.15584
O25 0.15720 0.04302 0.29807
O26 0.05397 0.03045 0.36416
O27 0.01356 -0.02308 0.01416
O28 -0.31389 -0.04053 0.48848
S1 -0.04522 -0.23397 -0.35380
S2 -0.13625 0.24494 0.11634
S3 0.17582 0.17704 -0.25897
S4 -0.19490 -0.04937 -0.08523
S5 -0.05357 -0.09949 -0.50246
S6 -0.04297 0.22690 -0.33740
S7 0.29460 0.07126 -0.52116
Ti1 -0.16094 -0.10102 -0.27001
Ti2 0.04942 -0.03868 -0.32989
Sn1 -0.07877 -0.02959 0.08754
Sn2 0.05700 0.03285 0.20951
Sn3 -0.00413 0.05787 -0.11324

strain zz -1%
stress -0.8328 -0.8161 -3.5279 -0.0059 0.1094 -0.0092
ε∞ 3.168994 3.068721 3.122909 0.000376 -0.035252 0.006682
O1 0.00809 0.02106 0.03378
O2 0.18816 0.10489 -0.37922
O3 0.00556 0.00613 0.01890
O4 -0.09068 -0.00248 0.13122
O5 -0.07670 0.13762 0.13989
O6 -0.03258 -0.07891 -0.12015
O7 0.00370 -0.06077 0.06958
O8 0.00824 -0.01336 0.01886
O9 -0.22672 0.03238 -0.42111
O10 -0.06822 -0.14451 0.08093
O11 0.07991 -0.01080 0.11047
O12 -0.00746 0.05418 0.08698
O13 0.07659 -0.04299 0.20041
O14 0.07075 -0.05644 0.14162
O15 0.00117 0.17625 -0.16445
O16 0.00760 0.01377 -0.08323
O17 -0.18277 0.04269 0.36232
O18 -0.03678 -0.14392 -0.59975
O19 0.01098 0.16477 -0.59567
O20 0.05220 -0.04844 0.01049
O21 0.00841 0.05005 0.01185
O22 -0.07615 0.05999 0.16713
O23 -0.01062 -0.08315 -0.74002
O24 0.02383 0.11314 0.16164
O25 -0.17111 -0.04495 -0.31565
O26 -0.05779 -0.03408 -0.40886
O27 -0.01546 0.02462 -0.01385
O28 0.34125 0.04293 -0.51922
S1 0.04865 0.25231 0.40336
S2 0.15577 -0.25723 -0.13747
S3 -0.19261 -0.18963 0.29039
S4 0.21455 0.04479 0.10467
S5 0.05592 0.11299 0.57020
S6 0.04591 -0.24973 0.37873
S7 -0.32021 -0.07446 0.55184
Ti1 0.17544 0.10718 0.28120
Ti2 -0.05228 0.04391 0.35783
Sn1 0.08783 0.03194 -0.09104
Sn2 -0.05794 -0.03772 -0.21901
Sn3 0.00556 -0.06404 0.12445

strain yz +2%
stress -0.1120 0.1870 -0.0458 2.2468 0.0002 -0.1034
ε∞ 3.169201 3.062560 3.139183 0.016502 -0.038527 0.004385
O1 0.05903 -0.10635 0.02973
O2 0.08970 0.15425 -0.29289
O3 -0.03005 -0.05815 -0.14258
O4 -0.16590 -0.11051 0.02470
O5 0.14280 -0.48056 -0.36945
O6 0.19588 0.29490 0.23729
O7 -0.17114 -0.28161 0.25630
O8 0.00132 -0.00769 0.15666
O9 -0.01109 0.14376 -0.08311
O10 -0.18328 -0.40243 0.32709
O11 -0.14091 -0.08254 0.01476
O12 0.18306 -0.41461 -0.27132
O13 0.14796 -0.20653 0.13939
O14 0.22420 -0.24879 0.17963
O15 -0.02203 0.51629 -0.39522
O16 0.05604 0.15029 0.06838
O17 0.11339 -0.07287 -0.09439
O18 -0.01546 0.12397 0.24615
O19 0.02803 0.18885 -0.31739
O20 -0.05467 0.03060 0.10594
O21 0.00716 0.09617 -0.09743
O22 0.22461 -0.24364 -0.18636
O23 0.01463 0.16233 0.20128
O24 0.08161 -0.49746 -0.35541
O25 0.06037 0.03600 0.13406
O26 -0.02579 0.08041 0.02816
O27 0.10038 -0.04935 -0.08563
O28 -0.00276 0.04649 -0.07261
S1 -0.06307 0.13282 -0.53217
S2 -0.33995 -0.55073 0.47805
S3 -0.41289 0.37504 0.37084
S4 0.14473 0.77637 0.04004
S5 -0.10335 0.52747 -0.27522
S6 -0.04645 0.05355 0.55058
S7 -0.09276 -0.02456 0.18308
Ti1 -0.07159 -0.08375 -0.32363
Ti2 0.02493 -0.03093 -0.03685
Sn1 0.02015 -0.01484 -0.02501
Sn2 0.00577 0.15423 0.03143
Sn3 0.02737 -0.07591 0.15315

strain yz -2%
stress 0.0440 -0.3096 -0.0682 -2.2522 0.0008 0.1007
ε∞ 3.168522 3.065537 3.146579 -0.017422 -0.034083 0.004744
O1 -0.06115 0.10503 -0.02724
O2 -0.08481 -0.15420 0.28100
O3 0.03123 0.06233 0.14707
O4 0.16587 0.11139 -0.02448
O5 -0.15993 0.52227 0.38959
O6 -0.21099 -0.31588 -0.25570
O7 0.16145 0.26587 -0.24602
O8 -0.00110 0.00468 -0.14945
O9 0.01081 -0.14344 0.07514
O10 0.16403 0.36700 -0.30954
O11 0.13835 0.08166 -0.01538
O12 -0.19297 0.43608 0.28158
O13 -0.14052 0.20718 -0.12345
O14 -0.21004 0.23686 -0.17150
O15 0.01424 -0.46862 0.36647
O16 -0.06135 -0.15678 -0.06967
O17 -0.12422 0.05893 0.09597
O18 0.01512 -0.12017 -0.25950
O19 -0.01966 -0.18476 0.29595
O20 0.05565 -0.03682 -0.10183
O21 -0.01628 -0.08527 0.08839
O22 -0.23911 0.25673 0.19884
O23 -0.00839 -0.16146 -0.21241
O24 -0.08565 0.54463 0.38723
O25 -0.06186 -0.02321 -0.13045
O26 0.02258 -0.08097 -0.02972
O27 -0.10188 0.04896 0.08629
O28 0.00440 -0.05052 0.07385
S1 0.05384 -0.11663 0.55079
S2 0.36374 0.51389 -0.44759
S3 0.42697 -0.40595 -0.38932
S4 -0.12654 -0.78430 -0.09268
S5 0.12371 -0.53383 0.26187
S6 0.06308 -0.07528 -0.53710
S7 0.09249 0.03039 -0.18327
Ti1 0.08010 0.08577 0.32246
Ti2 -0.02437 0.03084 0.02998
Sn1 -0.02220 0.01999 0.03771
Sn2 -0.00826 -0.16456 -0.05634
Sn3 -0.02637 0.07213 -0.13756

strain xz +2%
stress -0.0612 -0.1251 -0.2770 0.0027 2.2421 -0.0771
ε∞ 3.176822 3.063745 3.136829 -0.003745 -0.017486 0.004046
O1 -0.24058 0.07695 -0.18132
O2 0.24986 0.08395 -0.40260
O3 0.05530 -0.05983 -0.04398
O4 -0.41875 -0.13612 0.28221
O5 -0.14005 0.16341 0.18198
O6 0.27007 0.21202 0.14471
O7 -0.04094 -0.21560 0.09291
O8 0.05852 -0.01672 0.02280
O9 0.40583 -0.02948 0.52103
O10 -0.12488 -0.19140 0.18949
O11 -0.32569 -0.05902 -0.22187
O12 -0.07210 0.15320 0.10226
O13 -0.37309 0.19736 -0.25774
O14 -0.17832 0.13680 -0.16245
O15 0.03222 -0.02380 0.03217
O16 0.16279 0.10653 0.09802
O17 -0.23646 0.09957 0.40276
O18 0.13590 -0.02106 0.07861
O19 0.12514 0.00439 -0.03228
O20 0.31752 -0.07371 -0.20173
O21 -0.19762 -0.04542 -0.11425
O22 -0.32990 0.25536 0.22393
O23 0.09809 -0.01456 0.05895
O24 -0.07434 0.07550 -0.02515
O25 0.23272 0.03497 0.29738
O26 -0.09804 -0.01218 0.06830
O27 -0.13362 0.05583 0.10490
O28 0.51045 -0.01860 -0.66189
S1 0.46222 0.00815 -0.17829
S2 0.10478 -0.35768 -0.26336
S3 0.13251 -0.48343 0.38146
S4 -0.60050 0.15304 -0.47821
S5 0.43394 0.04892 -0.22686
S6 0.49953 -0.07379 -0.14376
S7 -0.38424 -0.03529 0.55206
Ti1 -0.25387 -0.06975 -0.36631
Ti2 -0.22552 -0.03157 0.14946
Sn1 0.03102 0.05033 -0.12935
Sn2 0.15871 0.04904 0.10412
Sn3 -0.02862 0.00363 0.00186

strain xz -2%
stress -0.0573 0.0558 0.1393 0.0035 -2.2360 0.0838
ε∞ 3.161164 3.063906 3.149172 0.002795 -0.055185 0.005330
O1 0.25327 -0.08069 0.17951
O2 -0.23549 -0.07468 0.36629
O3 -0.05448 0.05952 0.04272
O4 0.38130 0.12864 -0.25796
O5 0.13955 -0.15428 -0.17532
O6 -0.28075 -0.22572 -0.14733
O7 0.05542 0.20964 -0.09837
O8 -0.05684 0.01850 -0.02024
O9 -0.43144 0.03243 -0.57004
O10 0.11725 0.18431 -0.19180
O11 0.36151 0.06545 0.24262
O12 0.07404 -0.14795 -0.10148
O13 0.40191 -0.21028 0.28012
O14 0.19222 -0.15213 0.17897
O15 -0.04138 0.02402 -0.02868
O16 -0.16974 -0.10953 -0.09997
O17 0.21817 -0.09177 -0.37539
O18 -0.13110 0.02752 -0.08225
O19 -0.12377 -0.00918 0.02953
O20 -0.29286 0.06792 0.20195
O21 0.21032 0.05272 0.11821
O22 0.31546 -0.24020 -0.20025
O23 -0.09936 0.01753 -0.05602
O24 0.07422 -0.07271 0.02406
O25 -0.24881 -0.04030 -0.32858
O26 0.07145 0.01216 -0.05078
O27 0.13062 -0.05645 -0.10163
O28 -0.47123 0.01951 0.59905
S1 -0.44387 0.01276 0.15241
S2 -0.08502 0.36451 0.24077
S3 -0.16121 0.48279 -0.37181
S4 0.61570 -0.15488 0.53119
S5 -0.44645 -0.04232 0.21428
S6 -0.51423 0.04942 0.11242
S7 0.34618 0.03526 -0.49183
Ti1 0.26285 0.07586 0.38515
Ti2 0.22550 0.03156 -0.15103
Sn1 -0.02079 -0.05915 0.11460
Sn2 -0.16520 -0.04564 -0.11637
Sn3 0.02710 -0.00421 0.00321

strain xy +2%
stress -0.5005 0.0082 -0.0171 -0.1041 -0.0807 2.5181
ε∞ 3.167395 3.060256 3.138563 -0.004523 -0.037304 0.017531
O1 0.47509 -0.27432 0.08630
O2 -0.10946 -0.11604 0.10437
O3 -0.21619 -0.40256 -0.01451
O4 0.05038 0.06910 -0.09484
O5 -0.27710 0.38216 0.16739
O6 0.32921 0.35356 0.21081
O7 0.25493 0.25036 -0.16025
O8 0.18658 0.36283 -0.01603
O9 -0.01157 0.01190 0.00164
O10 0.18400 0.32939 -0.17902
O11 -0.08317 -0.09167 -0.11433
O12 -0.30246 0.48473 0.17032
O13 0.18290 -0.15594 0.20566
O14 0.22077 -0.22902 0.25272
O15 -0.09693 0.02086 -0.02785
O16 0.38572 0.36966 0.09173
O17 -0.03090 0.12989 0.11812
O18 -0.05167 -0.05096 -0.00313
O19 0.06391 -0.09451 0.02902
O20 0.13489 -0.13828 -0.04763
O21 0.04666 -0.08676 -0.02592
O22 -0.17861 0.19019 0.24407
O23 0.00876 -0.05878 0.00720
O24 -0.02755 -0.05220 0.06562
O25 0.03335 0.02820 0.04516
O26 -0.00909 0.04169 0.01837
O27 -0.70626 0.53965 0.10998
O28 -0.01183 -0.03956 0.04939
S1 -0.50449 0.56257 -0.17137
S2 -0.71513 -0.15746 -0.37934
S3 -0.46017 -0.44869 -0.53593
S4 -0.02599 -0.32852 0.14792
S5 -0.23424 -0.57205 -0.05512
S6 0.46227 -0.50279 -0.05384
S7 0.71489 -0.50587 -0.14622
Ti1 0.05404 -0.00572 -0.09771
Ti2 0.04273 0.02880 -0.03445
Sn1 0.13373 0.04196 -0.00382
Sn2 -0.03618 0.06255 0.01609
Sn3 0.12416 0.05159 0.01940

strain xy -2%
stress 0.3437 -0.1611 -0.0467 0.1000 0.0801 -2.5043
ε∞ 3.170387 3.067719 3.146708 0.003713 -0.035343 -0.008559
O1 -0.44783 0.27137 -0.07566
O2 0.11192 0.11882 -0.10902
O3 0.21966 0.42477 0.01075
O4 -0.05235 -0.05807 0.10305
O5 0.26761 -0.35609 -0.15536
O6 -0.34075 -0.38131 -0.23650
O7 -0.26868 -0.27121 0.17522
O8 -0.18840 -0.37791 0.01387
O9 0.02059 -0.01779 0.00090
O10 -0.19003 -0.34149 0.19136
O11 0.08395 0.08307 0.12072
O12 0.28807 -0.45309 -0.15729
O13 -0.17921 0.15795 -0.18637
O14 -0.21669 0.22682 -0.22876
O15 0.08707 -0.02231 0.02965
O16 -0.42283 -0.40159 -0.10642
O17 0.02700 -0.13543 -0.11999
O18 0.05562 0.06029 0.00877
O19 -0.05816 0.08731 -0.02235
O20 -0.12899 0.13531 0.04216
O21 -0.03837 0.09302 0.01817
O22 0.17852 -0.19393 -0.21809
O23 -0.00685 0.06125 -0.00414
O24 0.03574 0.04011 -0.06071
O25 -0.03609 -0.02204 -0.04495
O26 0.00686 -0.04165 -0.02072
O27 0.63914 -0.49277 -0.10022
O28 0.01322 0.03847 -0.04794
S1 0.48824 -0.55643 0.14327
S2 0.71769 0.20383 0.39650
S3 0.49825 0.47651 0.52131
S4 0.02749 0.33886 -0.15858
S5 0.25219 0.56166 0.02373
S6 -0.45056 0.49328 0.02441
S7 -0.64997 0.46199 0.13486
Ti1 -0.05717 -0.00207 0.09678
Ti2 -0.04186 -0.03113 0.03260
Sn1 -0.13607 -0.04621 0.00504
Sn2 0.02908 -0.06114 -0.02419
Sn3 -0.13707 -0.07104 -0.01585
```

For the strain xx, ε∞ xx has the slope (3.188613 − 3.149061)/0.02 = 1.9776. The slope of the inverse is −ε∞⁻¹ (slope) ε∞⁻¹. Here and for the indices, ε∞ is the unstrained one of the permittivity's run, from a mesh of 4×2×2, whose xx, yy, zz, yz, xz and xy are 3.1726, 3.0679, 3.1441, -0.0009, -0.0372, 0.0034. With the light's pairs xx, yy, zz, yz, xz and xy as rows and the strains as columns, and averaged over the symmetry, p with the atoms held is:

```
-0.197   0.013   0.006  -0.001  -0.041   0.008
 0.066  -0.187   0.058   0.008   0.000   0.020
 0.046  -0.001  -0.202   0.019   0.029   0.021
 0.005   0.012   0.008  -0.088   0.017   0.021
-0.011   0.022   0.009   0.011  -0.095   0.005
-0.003  -0.007   0.022   0.000   0.004  -0.067
```

The strain's forces shift the atoms by the inverse of the force constants times those forces, and the Raman tensors turn the shifts into a further change of ε∞, 4π/V times their product. That adds:

```
 0.276   0.182   0.194  -0.039   0.027   0.037
 0.221   0.502   0.226   0.053   0.023   0.007
 0.183   0.272   0.424  -0.012  -0.017  -0.047
 0.004   0.049   0.017   0.105  -0.006  -0.008
-0.001  -0.017   0.006   0.007   0.069   0.013
-0.006   0.017  -0.011   0.013  -0.009   0.110
```

So the whole tensor is:

```
 0.079   0.195   0.200  -0.040  -0.014   0.045
 0.286   0.315   0.283   0.061   0.024   0.027
 0.229   0.271   0.222   0.007   0.012  -0.026
 0.009   0.061   0.025   0.017   0.011   0.012
-0.012   0.006   0.014   0.018  -0.025   0.018
-0.009   0.009   0.011   0.013  -0.005   0.043
```

The strain zz was repeated from a mesh of 6×3×3, which returned these values of ε∞ for its two senses:

```
3.172209 3.062571 3.164988 -0.001648 -0.038211 0.001445
3.173218 3.073362 3.124918 -0.000073 -0.036028 0.005679
```

Its largest entry is p₂₂ = 0.315. The tests of the frequencies move the ions' part by up to 0.0034, and the Raman tensors' error by up to 0.0024. That repeat moves its column by up to 0.0006. In quadrature, and rounded up, that is ±0.005. The cutoff and the size of the strains weren't tested.

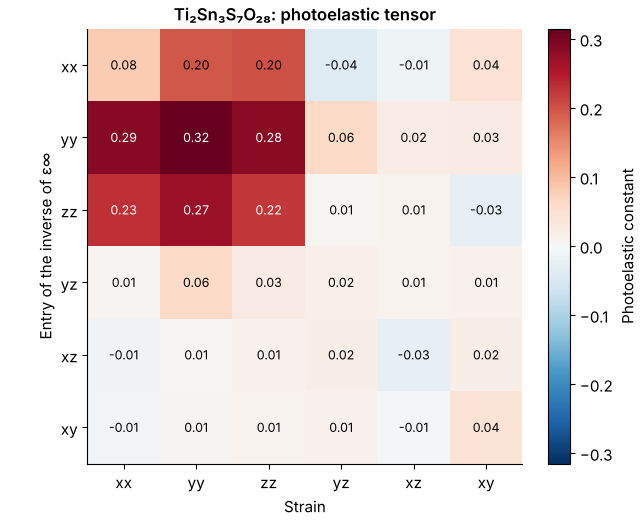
The photoelastic constants of ordering F1-1 (P1), with the atoms free: the change of each entry of the inverse of ε∞ for each strain.

The same stresses and forces give the elastic constants in GPa, with the atoms free:

```
69.8  14.5  19.8  -0.6   2.7   2.6
14.5  39.3  22.8  -3.0   3.9   1.3
19.8  22.8  79.3  -0.5  -4.2   0.0
-0.6  -3.0  -0.5  14.2  -3.1  -1.4
 2.7   3.9  -4.2  -3.1  26.5  -3.5
 2.6   1.3   0.0  -1.4  -3.5  15.4
```

Their inverse gives the strains for a pressure of 1 GPa as -0.9190, -2.0318, -0.4312, -0.3808, 0.3300, 0.3687%. Through p, ε∞ then changes by 0.05315, 0.09698 and 0.08548 along x, y and z, and over 2n that is 0.01492, 0.02768 and 0.02410 in the index for each GPa.

Sound bends light in proportion to n⁶p²/ρv³. The density ρ is 3397 kg/m³, and the speed v of a compression along each axis, taken as √(C/ρ) with that axis's own constant, is 4533, 3400 and 4831 m/s. With the light's polarisation as rows and the sound's direction as columns, the figures in 10⁻¹⁵ s³/kg are:

```
 0.63   9.12   3.34
 7.47  21.46   6.05
 5.16  17.07   4.01
```

That leaves out the coupling to shear waves along an axis of low symmetry.

The error bars are numerical, and rounded up. They leave out the functional's own error, which is usually the larger, and all effects of temperature.

These are this log's own runs. The modes and the unstrained crystal's tensors are from those of the earlier logs, whose wall times name their builds.

```
Our DFT code, r²SCAN+rVV10, the stress and forces of a strained cell: 40 atoms (P1 at rest), 6×3×3 k-points, 500 eV, 18 s (median of 12 runs) on one NVIDIA H100 GPU
Our DFT code, r²SCAN, ε∞ of a strained cell: 40 atoms (P1 at rest), 4×2×2 k-points, 500 eV, 48 s (median of 12 runs) on one NVIDIA H100 GPU; the unmoved cell's ε∞ took 6 s, but in a newer build
Our DFT code, r²SCAN, ε∞ of a strained cell, from a finer mesh: 40 atoms (P1 at rest), 6×3×3 k-points, 500 eV, 121 s (median of 2 runs) on one NVIDIA H100 GPU
```
